# The orderings of ZrTa2In3F23 on framework F1

The nominal charges in ZrTa2In3F23 are Zr +4, Ta +5, In +3 and F -1. This lists ways in which its elements can be arranged on one framework, each relaxed, atoms and cell together. These energies come from a learned interatomic potential, not from DFT, and are for static structures at zero pressure.

Framework F1 was taken from state S1. In its cell of 58 atoms, Zr and In share sites, which gives 28 arrangements. With the shared sites taken as alike it has space group P1, and 1 symmetry operations map the cell on itself. Symmetry leaves 28 distinct ones, and all were relaxed.

The mean cell, in Å and degrees: a 5.355, b 9.815, c 16.491, α 100.9, β 98.7, γ 94.2
Its other atoms, in fractional coordinates:
Ta 0.868 0.571 0.888
Ta 0.188 0.435 0.617
Ta 0.409 0.099 0.894
Ta 0.692 0.939 0.628
F 0.970 0.761 0.959
F 0.706 0.526 0.986
F 0.680 0.399 0.138
F 0.889 0.123 0.123
F 0.146 0.348 0.088
F 0.176 0.530 0.956
F 0.782 0.386 0.842
F 0.563 0.634 0.854
F 0.542 0.888 0.713
F 0.586 0.750 0.558
F 0.943 0.457 0.517
F 0.294 0.590 0.410
F 0.737 0.566 0.341
F 0.515 0.365 0.399
F 0.421 0.411 0.706
F 0.035 0.616 0.807
F 0.458 0.476 0.553
F 0.821 0.276 0.287
F 0.123 0.517 0.252
F 0.324 0.240 0.236
F 0.200 0.626 0.653
F 0.945 0.710 0.474
F 0.314 0.858 0.425
F 0.203 0.069 0.990
F 0.242 0.923 0.854
F 0.238 0.892 0.117
F 0.401 0.611 0.108
F 0.712 0.835 0.090
F 0.631 0.976 0.962
F 0.273 0.136 0.793
F 0.241 0.277 0.925
F 0.910 0.400 0.666
F 0.166 0.241 0.562
F 0.854 0.987 0.534
F 0.892 0.159 0.413
F 0.221 0.044 0.324
F 0.862 0.879 0.370
F 0.714 0.107 0.856
F 0.621 0.238 0.995
F 0.998 0.881 0.668
F 0.322 0.764 0.271
F 0.633 0.007 0.247
F 0.833 0.718 0.226
F 0.773 0.122 0.681
F 0.369 0.991 0.574
F 0.468 0.146 0.462
The shared sites:
1 0.432 0.420 0.036
2 0.649 0.565 0.462
3 0.003 0.322 0.198
4 0.548 0.169 0.340
5 0.952 0.954 0.041
6 0.136 0.032 0.459
7 0.528 0.807 0.189
8 0.053 0.701 0.345

Each line gives the elements on the shared sites in that order, the space group before relaxing if it isn't P1, the number of arrangements that symmetry makes the same as this one, the relaxed volume in Å³/atom, and the energy in meV per atom above the lowest state of ZrTa2In3F23 that the search found. 

In In In Zr Zr In In In, ×1, 14.31, +29.2
In Zr In Zr In In In In, ×1, 14.35, +10.3
In In In In Zr In Zr In, ×1, 14.53, +39.6
In Zr In In In Zr In In, ×1, 14.34, +11.6
Zr In In In In In In Zr, ×1, 14.53, +22.2
In In In In Zr Zr In In, ×1, 14.40, +28.4
In Zr In In In In Zr In, ×1, 14.60, +21.0
In In Zr In In In In Zr, ×1, 14.46, +12.2
In In Zr In In Zr In In, ×1, 14.44, +14.6
In In In In Zr In In Zr, ×1, 14.49, +26.3
Zr In In In In Zr In In, ×1, 14.42, +25.8
In In Zr In In In Zr In, ×1, 14.39, +30.0
In Zr In In In In In Zr, ×1, 14.57, +14.1
Zr In In In In In Zr In, ×1, 14.52, +35.8
Zr In In Zr In In In In, ×1, 14.34, +27.0
In In Zr Zr In In In In, ×1, 14.35, +18.1
Zr In Zr In In In In In, ×1, 14.35, +46.3
In In In In In Zr Zr In, ×1, 14.41, +15.8
In Zr In In Zr In In In, ×1, 14.59, +34.9
In In In Zr In In Zr In, ×1, 14.32, +15.7
In In In Zr In Zr In In, ×1, 14.38, +11.4
In In In Zr In In In Zr, ×1, 14.38, 0.0
Zr Zr In In In In In In, ×1, 14.62, +30.7
In In In In In In Zr Zr, ×1, 14.47, +16.6
In Zr Zr In In In In In, ×1, 14.48, +20.7
In In Zr In Zr In In In, ×1, 14.31, +46.7
In In In In In Zr In Zr, ×1, 14.36, +2.8
Zr In In In Zr In In In, ×1, 14.50, +59.7

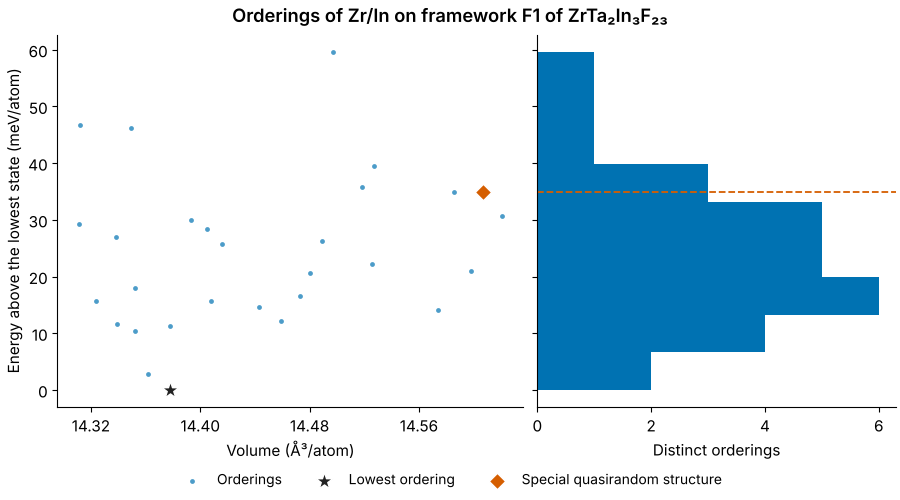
The 28 distinct orderings of Zr/In in the 58-atom cell of framework F1 lie from 0.0 to +59.7 meV/atom once relaxed. The special quasirandom structure lies at +34.9. The mean over all arrangements is +23.8.
